# The statistical mechanics of NaB4SbF16

The nominal charges in NaB4SbF16 are Na +1, B +3, Sb +3 and F -1. This works out the orderings within each of its polymorphs, which polymorph is lowest at each temperature, and whether it would split into other compounds. These energies come from a learned interatomic potential, not from DFT, and are for static structures at zero pressure. Heights are in meV per atom above the lowest state that the search found. A structure is given by its space group, its conventional cell in Å and degrees, and one atom of each site, with its Wyckoff position and fractional coordinates. Wave vectors and meshes refer to the primitive cell that was calculated, which isn't always the one printed. An atom's neighbours are those within 1.2 times the distance of its nearest, with each distance scaled by the two atoms' covalent radii, and any within the sum of those radii.

## Exchanges

The energy in eV to exchange two atoms and relax, from the cheapest to the dearest exchange tried:
In S1, in a cell of 44 atoms: B with Na, 0.65 to 9.48; B with Sb, 0.40 to 1.75; Na with Sb, 1.07 to 1.58.
In S2, in a cell of 44 atoms: B with Na, 1.44 to 9.68; B with Sb, 0.89 to 2.17; Na with Sb, 1.22 to 1.52.
In S3, in a cell of 44 atoms: B with Na, 1.21 to 9.45; B with Sb, 0.69 to 1.49; Na with Sb, 0.58 to 1.04.
In S5, in a cell of 44 atoms: B with Na, 1.07 to 9.91; B with Sb, 0.43 to 1.89; Na with Sb, 0.91 to 1.43.
In S6, in a cell of 44 atoms: B with Na, 1.28 to 9.58; B with Sb, 0.25 to 1.44; Na with Sb, 0.99 to 1.23.
In S7, in a cell of 44 atoms: B with Na, 1.24 to 7.63; B with Sb, 0.67 to 1.16; Na with Sb, 0.82 to 1.08.
In S8, in a cell of 44 atoms: B with Na, 1.24 to 7.58; B with Sb, 0.66 to 1.21; Na with Sb, 0.82 to 1.08.
In S9, in a cell of 44 atoms: B with Na, 0.96 to 9.99; B with Sb, 0.51 to 1.39; Na with Sb, 0.73 to 1.46.
In S10, in a cell of 44 atoms: B with Na, 1.42 to 9.96; B with Sb, 0.30 to 1.69; Na with Sb, 0.93 to 1.16.
In S11, in a cell of 44 atoms: B with Na, 0.97 to 9.54; B with Sb, 0.72 to 1.57; Na with Sb, 1.28 to 1.30.
In S12, in a cell of 44 atoms: B with Na, 1.20 to 12.30; B with Sb, 0.34 to 2.06; Na with Sb, 0.92 to 0.99.

## Framework F1

Framework F1 was taken from state S3. In its cell of 44 atoms, Na and Sb share sites, which gives 6 arrangements. With the shared sites taken as alike it has space group Cc, and 2 symmetry operations map the cell on itself. Symmetry leaves 4 distinct ones, and all were relaxed. In 1 the atoms left the framework as they relaxed.

At 300 K, kT = 0.02585 eV. For F1, the 4 largest terms g exp(−ΔE/kT), with ΔE in eV for the cell of 44 atoms above its lowest ordering, and g the number of arrangements that an ordering stands for:
1 × exp(−0.0000/0.02585) = 1
2 × exp(−0.5784/0.02585) = 3.836e-10
1 × exp(−0.6461/0.02585) = 1.4e-11
2 × exp(−1.0806/0.02585) = 1.408e-18
Z = 1, so F = −kT ln Z = 0.0000 eV for the cell, or 0.00 meV/atom. The mean ΔE is 0.0000 eV, so S = ln Z + ⟨ΔE⟩/kT = 0.000 + 0.000 = 0.000 k for the cell, against ln 6 = 1.792 k for a random arrangement.

At 900 K, kT = 0.07756 eV. For F1, the 4 largest terms g exp(−ΔE/kT), with ΔE in eV for the cell of 44 atoms above its lowest ordering, and g the number of arrangements that an ordering stands for:
1 × exp(−0.0000/0.07756) = 1
2 × exp(−0.5784/0.07756) = 0.001153
1 × exp(−0.6461/0.07756) = 0.000241
2 × exp(−1.0806/0.07756) = 1.779e-06
Z = 1.001, so F = −kT ln Z = -0.0001 eV for the cell, or 0.00 meV/atom. The mean ΔE is 0.0008 eV, so S = ln Z + ⟨ΔE⟩/kT = 0.001 + 0.011 = 0.012 k for the cell, against ln 6 = 1.792 k for a random arrangement.

For F1 against temperature: the mean energy and the free energy of the arrangements (meV/atom above the lowest state, without vibrations), their entropy and heat capacity (k per atom), the lowest ordering's share, and the Warren–Cowley parameters of nearest shared sites (Na-Sb), which are negative where unlike neighbours are commoner than by chance. Where the atoms' sizes differ much, that shell can miss the longer bonds, and since the parameters are normalised by the overall composition they can then pass their usual bounds. An ordering's symmetry copies count as arrangements here. A random arrangement's entropy is 0.041 k per atom.
100 K: E +1.9, F +1.9, S 0.000, C 0.000, lowest 100%, α 1.00
200 K: E +1.9, F +1.9, S 0.000, C 0.000, lowest 100%, α 1.00
300 K: E +1.9, F +1.9, S 0.000, C 0.000, lowest 100%, α 1.00
450 K: E +1.9, F +1.9, S 0.000, C 0.000, lowest 100%, α 1.00
600 K: E +1.9, F +1.9, S 0.000, C 0.000, lowest 100%, α 1.00
750 K: E +2.0, F +1.9, S 0.000, C 0.001, lowest 100%, α 1.00
900 K: E +2.0, F +1.9, S 0.000, C 0.002, lowest 100%, α 1.00
1050 K: E +2.0, F +1.9, S 0.001, C 0.004, lowest 100%, α 1.00
1200 K: E +2.1, F +1.9, S 0.001, C 0.007, lowest 99%, α 1.00
1500 K: E +2.3, F +1.9, S 0.004, C 0.014, lowest 97%, α 1.00
1800 K: E +2.8, F +1.7, S 0.007, C 0.021, lowest 94%, α 1.00

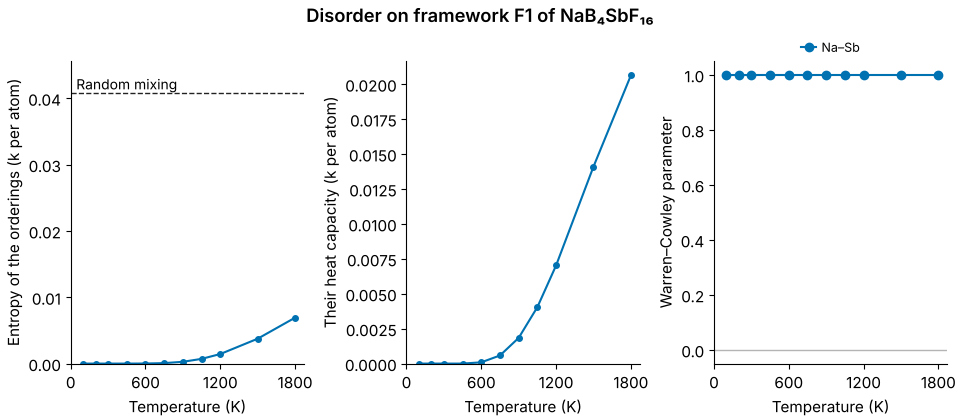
The orderings of framework F1 in equilibrium, without vibrations. Their entropy is 0.000 k per atom at 300 K and 0.000 at 900 K, against 0.041 for random mixing. A negative Warren–Cowley parameter means that unlike neighbours are commoner than by chance.

The lowest ordering of F1:
P1; a 4.761, b 10.940, c 11.756, α 68.0, β 90.0, γ 77.5
Na 0.870 0.661 0.872
Na 0.330 0.661 0.372
B 0.199 0.872 0.700
B 0.426 0.563 0.112
B 0.431 0.344 0.918
B 0.648 0.954 0.953
B 0.789 0.872 0.200
B 0.872 0.563 0.612
B 0.084 0.344 0.418
B 0.255 0.954 0.452
Sb 0.545 0.214 0.249
Sb 0.101 0.213 0.749
F 0.179 0.002 0.693
F 0.176 0.202 0.203
F 0.251 0.464 0.906
F 0.254 0.256 0.902
F 0.181 0.640 0.040
F 0.571 0.275 0.039
F 0.493 0.007 0.409
F 0.941 0.844 0.687
F 0.685 0.002 0.194
F 0.354 0.867 0.586
F 0.021 0.052 0.448
F 0.783 0.869 0.901
F 0.632 0.356 0.835
F 0.659 0.544 0.047
F 0.361 0.421 0.174
F 0.780 0.600 0.706
F 0.074 0.842 0.187
F 0.481 0.202 0.703
F 0.144 0.464 0.406
F 0.348 0.256 0.402
F 0.659 0.544 0.547
F 0.013 0.275 0.539
F 0.785 0.052 0.948
F 0.706 0.776 0.297
F 0.377 0.775 0.796
F 0.634 0.868 0.087
F 0.357 0.007 0.909
F 0.204 0.870 0.399
F 0.871 0.356 0.335
F 0.042 0.640 0.540
F 0.078 0.421 0.674
F 0.482 0.600 0.206
Na has 7 F at 2.34–2.42 Å; B has 4 F at 1.35–1.55 Å; Sb has 3 F at 1.88–2.19 Å.
Volume 12.55 Å³/atom. Energy +1.9 meV/atom.

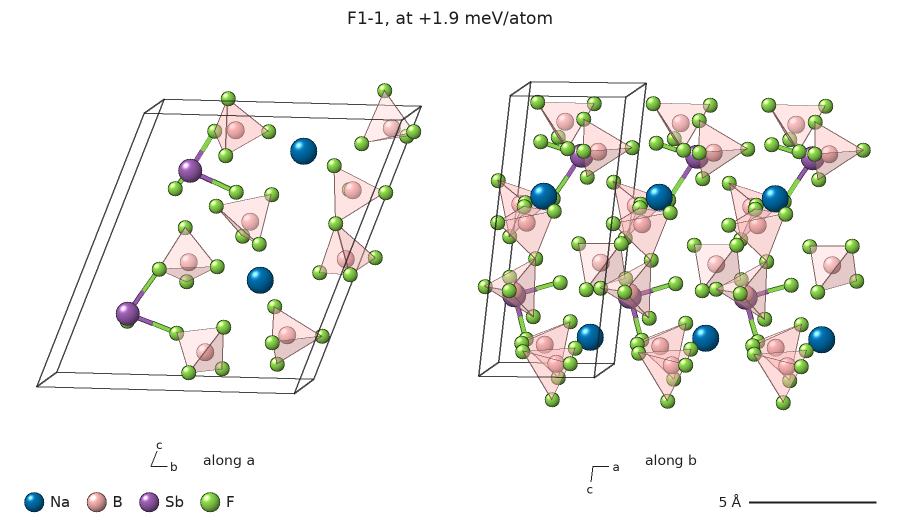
F1-1, at +1.9 meV/atom, seen along a (left) and along b (right), with its conventional cell outlined. Polyhedra are drawn round B, and the bonds of Na are left out.

The special quasirandom structure of F1, relaxed:
P1; a 4.779, b 10.441, c 12.410, α 75.3, β 81.9, γ 81.7
Na 0.532 0.319 0.201
Na 0.835 0.763 0.779
B 0.069 0.150 0.315
B 0.144 0.421 0.876
B 0.671 0.656 0.084
B 0.576 0.065 0.053
B 0.788 0.077 0.836
B 0.377 0.495 0.393
B 0.223 0.770 0.524
B 0.367 0.945 0.635
Sb 0.937 0.331 0.595
Sb 0.163 0.843 0.237
F 0.001 0.032 0.283
F 0.264 0.859 0.732
F 0.573 0.532 0.109
F 0.428 0.753 0.103
F 0.005 0.322 0.933
F 0.771 0.692 0.972
F 0.654 0.922 0.616
F 0.902 0.161 0.411
F 0.708 0.961 0.828
F 0.354 0.133 0.325
F 0.246 0.909 0.539
F 0.597 0.171 0.095
F 0.869 0.659 0.153
F 0.416 0.418 0.882
F 0.004 0.531 0.821
F 0.316 0.394 0.351
F 0.049 0.073 0.863
F 0.516 0.864 0.276
F 0.700 0.462 0.652
F 0.487 0.714 0.504
F 0.188 0.494 0.495
F 0.068 0.800 0.430
F 0.793 0.966 0.070
F 0.721 0.182 0.744
F 0.005 0.258 0.226
F 0.573 0.120 0.930
F 0.311 0.017 0.089
F 0.264 0.074 0.627
F 0.068 0.707 0.617
F 0.652 0.478 0.416
F 0.314 0.618 0.318
F 0.198 0.325 0.698
Na has 6 F at 2.23–2.64 Å; B has 3 or 4 F at 1.30–1.55 Å; Sb has 2 or 3 F at 1.86–2.23 Å (uncounted ones from 2.25).
Volume 13.39 Å³/atom. Energy +22.7 meV/atom.

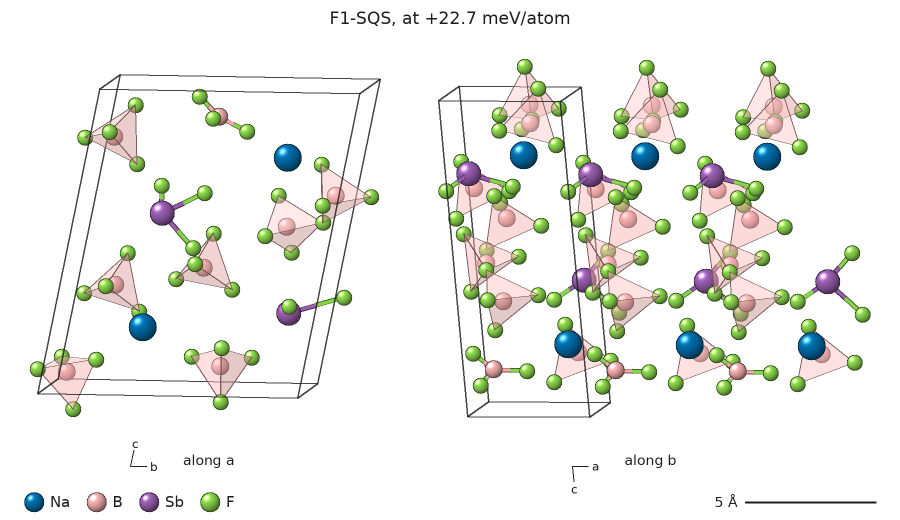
F1-SQS, at +22.7 meV/atom, seen along a (left) and along b (right), with its conventional cell outlined. Polyhedra are drawn round B where four to nine neighbours enclose it, and the bonds of Na are left out.

## Framework F2

Framework F2 was taken from state S9. In its cell of 44 atoms, B and Sb share sites, which gives 45 arrangements. With the shared sites taken as alike it has space group P1, and 1 symmetry operations map the cell on itself. Symmetry leaves 45 distinct ones, and all were relaxed. In 32 the atoms left the framework as they relaxed.

At 300 K, kT = 0.02585 eV. For F2, the 10 largest terms g exp(−ΔE/kT), with ΔE in eV for the cell of 44 atoms above its lowest ordering, and g the number of arrangements that an ordering stands for:
1 × exp(−0.0000/0.02585) = 1
1 × exp(−0.5725/0.02585) = 2.414e-10
1 × exp(−0.5947/0.02585) = 1.02e-10
1 × exp(−0.6146/0.02585) = 4.735e-11
1 × exp(−0.6476/0.02585) = 1.321e-11
1 × exp(−0.8427/0.02585) = 6.974e-15
1 × exp(−0.9031/0.02585) = 6.739e-16
1 × exp(−0.9372/0.02585) = 1.802e-16
1 × exp(−0.9518/0.02585) = 1.024e-16
1 × exp(−0.9545/0.02585) = 9.215e-17
The other 35 orderings add 2.22e-16.
Z = 1, so F = −kT ln Z = 0.0000 eV for the cell, or 0.00 meV/atom. The mean ΔE is 0.0000 eV, so S = ln Z + ⟨ΔE⟩/kT = 0.000 + 0.000 = 0.000 k for the cell, against ln 45 = 3.807 k for a random arrangement.

At 900 K, kT = 0.07756 eV. For F2, the 10 largest terms g exp(−ΔE/kT), with ΔE in eV for the cell of 44 atoms above its lowest ordering, and g the number of arrangements that an ordering stands for:
1 × exp(−0.0000/0.07756) = 1
1 × exp(−0.5725/0.07756) = 0.0006226
1 × exp(−0.5947/0.07756) = 0.0004673
1 × exp(−0.6146/0.07756) = 0.0003618
1 × exp(−0.6476/0.07756) = 0.0002364
1 × exp(−0.8427/0.07756) = 1.911e-05
1 × exp(−0.9031/0.07756) = 8.767e-06
1 × exp(−0.9372/0.07756) = 5.648e-06
1 × exp(−0.9518/0.07756) = 4.679e-06
1 × exp(−0.9545/0.07756) = 4.517e-06
The other 35 orderings add 2.788e-05.
Z = 1.002, so F = −kT ln Z = -0.0001 eV for the cell, or 0.00 meV/atom. The mean ΔE is 0.0011 eV, so S = ln Z + ⟨ΔE⟩/kT = 0.002 + 0.014 = 0.016 k for the cell, against ln 45 = 3.807 k for a random arrangement.

For F2 against temperature: the mean energy and the free energy of the arrangements (meV/atom above the lowest state, without vibrations), their entropy and heat capacity (k per atom), the lowest ordering's share, and the Warren–Cowley parameters of nearest shared sites (B-Sb), which are negative where unlike neighbours are commoner than by chance. Where the atoms' sizes differ much, that shell can miss the longer bonds, and since the parameters are normalised by the overall composition they can then pass their usual bounds. An ordering's symmetry copies count as arrangements here. A random arrangement's entropy is 0.087 k per atom.
100 K: E +4.6, F +4.6, S 0.000, C 0.000, lowest 100%, α 0.38
200 K: E +4.6, F +4.6, S 0.000, C 0.000, lowest 100%, α 0.38
300 K: E +4.6, F +4.6, S 0.000, C 0.000, lowest 100%, α 0.38
450 K: E +4.6, F +4.6, S 0.000, C 0.000, lowest 100%, α 0.38
600 K: E +4.6, F +4.6, S 0.000, C 0.000, lowest 100%, α 0.38
750 K: E +4.6, F +4.6, S 0.000, C 0.001, lowest 100%, α 0.38
900 K: E +4.7, F +4.6, S 0.000, C 0.003, lowest 100%, α 0.38
1050 K: E +4.7, F +4.6, S 0.001, C 0.006, lowest 99%, α 0.37
1200 K: E +4.8, F +4.6, S 0.002, C 0.012, lowest 99%, α 0.37
1500 K: E +5.3, F +4.5, S 0.007, C 0.030, lowest 95%, α 0.37; 1.2% has left the framework
1800 K: E +6.4, F +4.2, S 0.014, C 0.052, lowest 89%, α 0.35; 3.6% has left the framework

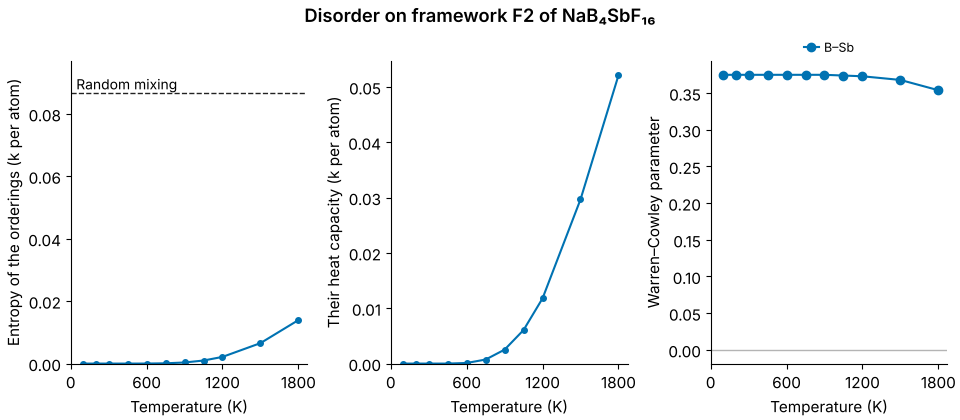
The orderings of framework F2 in equilibrium, without vibrations. Their entropy is 0.000 k per atom at 300 K and 0.000 at 900 K, against 0.087 for random mixing. A negative Warren–Cowley parameter means that unlike neighbours are commoner than by chance.

The lowest ordering of F2:
P1; a 4.798, b 9.604, c 12.411, α 81.6, β 88.6, γ 89.8
Na 0.613 0.276 0.224
Na 0.106 0.280 0.719
B 0.763 0.650 0.403
B 0.190 0.317 0.011
B 0.079 0.530 0.251
B 0.114 0.029 0.328
B 0.256 0.649 0.905
B 0.683 0.316 0.506
B 0.598 0.539 0.750
B 0.580 0.041 0.823
Sb 0.424 0.899 0.116
Sb 0.912 0.904 0.614
F 0.866 0.699 0.491
F 0.198 0.649 0.194
F 0.255 0.419 0.269
F 0.233 0.913 0.279
F 0.052 0.920 0.070
F 0.436 0.099 0.116
F 0.755 0.286 0.410
F 0.954 0.286 0.063
F 0.707 0.752 0.318
F 0.396 0.371 0.059
F 0.007 0.969 0.431
F 0.902 0.085 0.263
F 0.557 0.553 0.428
F 0.831 0.496 0.209
F 0.012 0.566 0.364
F 0.318 0.123 0.339
F 0.396 0.714 0.978
F 0.647 0.673 0.699
F 0.832 0.461 0.768
F 0.726 0.931 0.777
F 0.540 0.927 0.569
F 0.930 0.106 0.605
F 0.229 0.284 0.912
F 0.863 0.377 0.562
F 0.170 0.737 0.817
F 0.437 0.279 0.549
F 0.528 0.988 0.934
F 0.334 0.068 0.770
F 0.061 0.556 0.952
F 0.395 0.472 0.702
F 0.487 0.554 0.863
F 0.745 0.158 0.815
Na has 8 F at 2.29–2.61 Å; B has 3 or 4 F at 1.31–1.56 Å; Sb has 3 F at 1.89–2.24 Å (uncounted ones from 2.31).
Volume 12.86 Å³/atom. Energy +4.6 meV/atom.

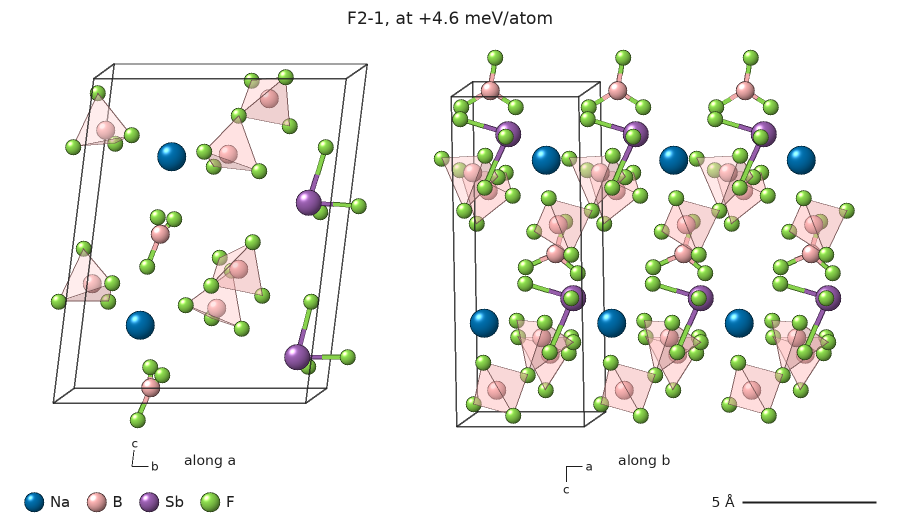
F2-1, at +4.6 meV/atom, seen along a (left) and along b (right), with its conventional cell outlined. Polyhedra are drawn round B where four to nine neighbours enclose it, and the bonds of Na are left out.

The special quasirandom structure of F2, relaxed:
P1; a 5.287, b 10.179, c 13.017, α 111.0, β 98.1, γ 97.1
Na 0.413 0.245 0.749
Na 0.023 0.392 0.292
B 0.131 0.595 0.572
B 0.954 0.343 0.987
B 0.848 0.571 0.790
B 0.812 0.611 0.063
B 0.246 0.326 0.517
B 0.446 0.171 0.161
B 0.626 0.913 0.938
B 0.201 0.950 0.290
Sb 0.816 0.914 0.651
Sb 0.602 0.668 0.320
F 0.058 0.586 0.464
F 0.809 0.700 0.802
F 0.651 0.461 0.745
F 0.402 0.827 0.910
F 0.791 0.935 0.030
F 0.687 0.982 0.873
F 0.181 0.292 0.603
F 0.173 0.314 0.950
F 0.261 0.729 0.643
F 0.737 0.303 0.904
F 0.901 0.925 0.516
F 0.080 0.080 0.736
F 0.323 0.496 0.569
F 0.078 0.549 0.824
F 0.928 0.546 0.611
F 0.569 0.037 0.652
F 0.708 0.622 0.966
F 0.556 0.687 0.467
F 0.240 0.585 0.266
F 0.351 0.968 0.222
F 0.279 0.884 0.356
F 0.992 0.004 0.299
F 0.916 0.309 0.076
F 0.043 0.300 0.431
F 0.957 0.737 0.142
F 0.460 0.281 0.484
F 0.379 0.100 0.053
F 0.686 0.190 0.213
F 0.003 0.512 0.036
F 0.655 0.477 0.289
F 0.629 0.551 0.107
F 0.274 0.228 0.218
Na has 5 or 7 F at 2.22–2.58 Å; B has 3 or 4 F at 1.30–1.59 Å; Sb has 3 F at 1.91–1.92 Å.
Volume 14.45 Å³/atom. Energy +32.2 meV/atom.

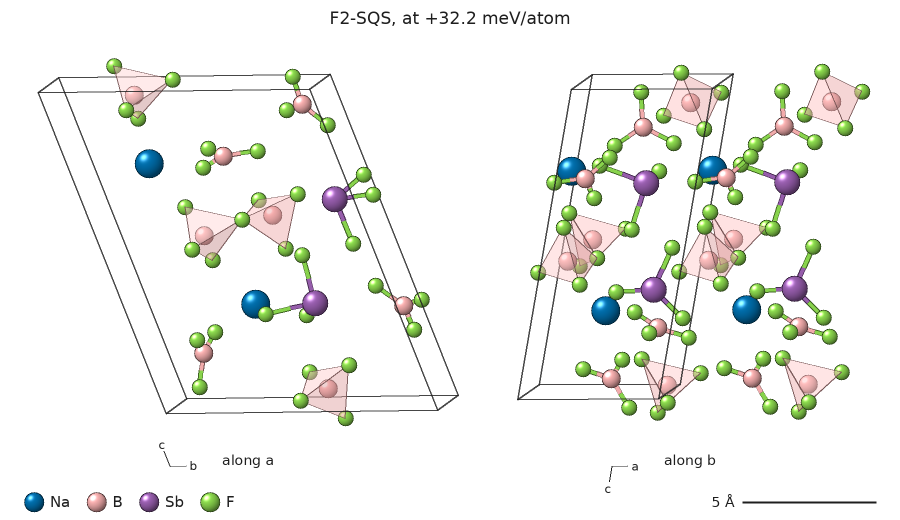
F2-SQS, at +32.2 meV/atom, seen along a (left) and along b (right), with its conventional cell outlined. Polyhedra are drawn round B where four to nine neighbours enclose it, and the bonds of Na are left out.

## Framework F3

Framework F3 was taken from state S12. In its cell of 44 atoms, B and Sb share sites, which gives 45 arrangements. With the shared sites taken as alike it has space group P1, and 1 symmetry operations map the cell on itself. Symmetry leaves 45 distinct ones, and all were relaxed. In 39 the atoms left the framework as they relaxed.

At 300 K, kT = 0.02585 eV. For F3, the 10 largest terms g exp(−ΔE/kT), with ΔE in eV for the cell of 44 atoms above its lowest ordering, and g the number of arrangements that an ordering stands for:
1 × exp(−0.0000/0.02585) = 1
1 × exp(−0.3766/0.02585) = 4.707e-07
1 × exp(−0.4106/0.02585) = 1.265e-07
1 × exp(−0.6966/0.02585) = 1.987e-12
1 × exp(−0.7249/0.02585) = 6.652e-13
1 × exp(−0.7414/0.02585) = 3.502e-13
1 × exp(−0.8004/0.02585) = 3.585e-14
1 × exp(−0.9405/0.02585) = 1.589e-16
1 × exp(−0.9511/0.02585) = 1.052e-16
1 × exp(−0.9611/0.02585) = 7.139e-17
The other 35 orderings add 0.
Z = 1, so F = −kT ln Z = 0.0000 eV for the cell, or 0.00 meV/atom. The mean ΔE is 0.0000 eV, so S = ln Z + ⟨ΔE⟩/kT = 0.000 + 0.000 = 0.000 k for the cell, against ln 45 = 3.807 k for a random arrangement.

At 900 K, kT = 0.07756 eV. For F3, the 10 largest terms g exp(−ΔE/kT), with ΔE in eV for the cell of 44 atoms above its lowest ordering, and g the number of arrangements that an ordering stands for:
1 × exp(−0.0000/0.07756) = 1
1 × exp(−0.3766/0.07756) = 0.007779
1 × exp(−0.4106/0.07756) = 0.00502
1 × exp(−0.6966/0.07756) = 0.0001257
1 × exp(−0.7249/0.07756) = 8.729e-05
1 × exp(−0.7414/0.07756) = 7.048e-05
1 × exp(−0.8004/0.07756) = 3.297e-05
1 × exp(−0.9405/0.07756) = 5.416e-06
1 × exp(−0.9511/0.07756) = 4.721e-06
1 × exp(−0.9611/0.07756) = 4.148e-06
The other 35 orderings add 9.558e-06.
Z = 1.013, so F = −kT ln Z = -0.0010 eV for the cell, or -0.02 meV/atom. The mean ΔE is 0.0052 eV, so S = ln Z + ⟨ΔE⟩/kT = 0.013 + 0.067 = 0.080 k for the cell, against ln 45 = 3.807 k for a random arrangement.

For F3 against temperature: the mean energy and the free energy of the arrangements (meV/atom above the lowest state, without vibrations), their entropy and heat capacity (k per atom), the lowest ordering's share, and the Warren–Cowley parameters of nearest shared sites (B-Sb), which are negative where unlike neighbours are commoner than by chance. Where the atoms' sizes differ much, that shell can miss the longer bonds, and since the parameters are normalised by the overall composition they can then pass their usual bounds. An ordering's symmetry copies count as arrangements here. A random arrangement's entropy is 0.087 k per atom.
100 K: E +4.8, F +4.8, S 0.000, C 0.000, lowest 100%, α -0.04
200 K: E +4.8, F +4.8, S 0.000, C 0.000, lowest 100%, α -0.04
300 K: E +4.8, F +4.8, S 0.000, C 0.000, lowest 100%, α -0.04
450 K: E +4.8, F +4.8, S 0.000, C 0.000, lowest 100%, α -0.04
600 K: E +4.8, F +4.8, S 0.000, C 0.001, lowest 100%, α -0.04
750 K: E +4.8, F +4.8, S 0.001, C 0.004, lowest 100%, α -0.04
900 K: E +4.9, F +4.8, S 0.002, C 0.008, lowest 99%, α -0.04
1050 K: E +5.0, F +4.7, S 0.003, C 0.013, lowest 97%, α -0.04; 1.6% has left the framework
1200 K: E +5.2, F +4.7, S 0.005, C 0.018, lowest 95%, α -0.04; 2.9% has left the framework
1500 K: E +5.8, F +4.5, S 0.011, C 0.030, lowest 90%, α -0.05; 6.4% has left the framework
1800 K: E +6.8, F +4.1, S 0.017, C 0.042, lowest 83%, α -0.06; 11% has left the framework

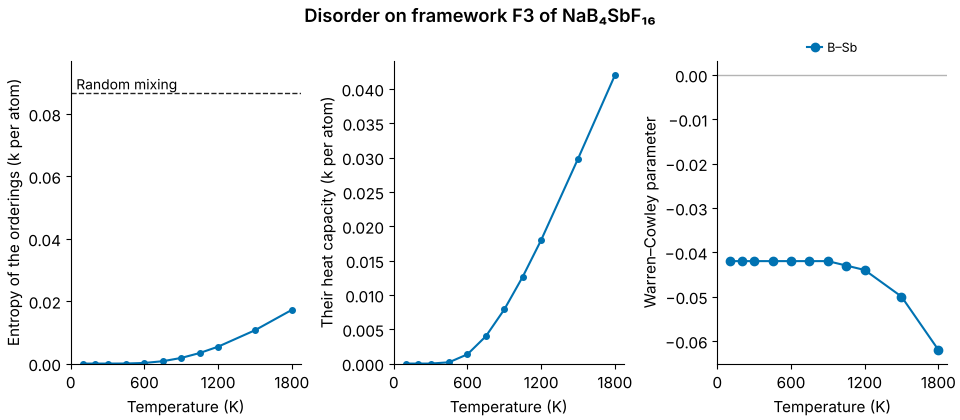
The orderings of framework F3 in equilibrium, without vibrations. Their entropy is 0.000 k per atom at 300 K and 0.002 at 900 K, against 0.087 for random mixing. A negative Warren–Cowley parameter means that unlike neighbours are commoner than by chance.

The lowest ordering of F3:
P1; a 6.451, b 8.878, c 10.903, α 66.8, β 75.3, γ 87.6
Na 0.261 0.241 0.347
Na 0.604 0.739 0.345
B 0.421 0.218 0.012
B 0.690 0.697 0.028
B 0.859 0.231 0.627
B 0.117 0.827 0.583
B 0.144 0.681 0.261
B 0.805 0.145 0.246
B 0.673 0.764 0.645
B 0.445 0.332 0.594
Sb 0.964 0.360 0.884
Sb 0.213 0.849 0.910
F 0.750 0.006 0.233
F 0.211 0.538 0.251
F 0.117 0.802 0.717
F 0.901 0.349 0.672
F 0.235 0.964 0.487
F 0.554 0.469 0.490
F 0.589 0.777 0.539
F 0.337 0.242 0.551
F 0.154 0.689 0.561
F 0.609 0.219 0.657
F 0.990 0.137 0.285
F 0.949 0.668 0.350
F 0.717 0.575 0.982
F 0.393 0.074 0.001
F 0.270 0.330 0.959
F 0.868 0.822 0.949
F 0.630 0.295 0.919
F 0.507 0.782 0.998
F 0.416 0.205 0.140
F 0.682 0.647 0.164
F 0.719 0.611 0.720
F 0.319 0.363 0.703
F 0.553 0.841 0.725
F 0.934 0.278 0.489
F 0.885 0.868 0.575
F 0.903 0.080 0.705
F 0.641 0.202 0.318
F 0.297 0.769 0.275
F 0.103 0.792 0.117
F 0.858 0.281 0.096
F 0.194 0.623 0.958
F 0.995 0.135 0.922
Na has 6 or 7 F at 2.25–2.46 Å; B has 4 F at 1.34–1.57 Å; Sb has 3 F at 1.87–2.16 Å.
Volume 12.59 Å³/atom. Energy +4.8 meV/atom.

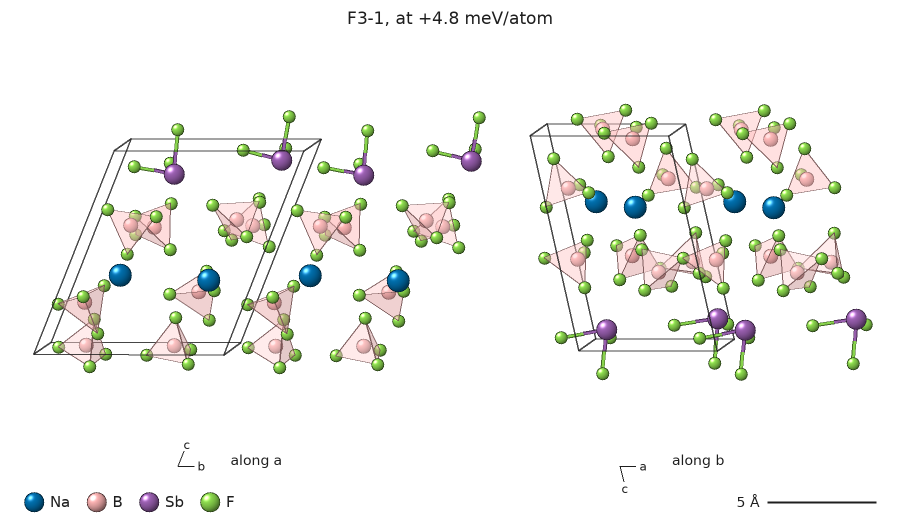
F3-1, at +4.8 meV/atom, seen along a (left) and along b (right), with its conventional cell outlined. Polyhedra are drawn round B, and the bonds of Na are left out.

The special quasirandom structure of F3, relaxed:
P1; a 6.727, b 9.993, c 11.056, α 104.6, β 104.3, γ 91.2
Na 0.383 0.046 0.542
Na 0.050 0.762 0.669
B 0.547 0.137 0.897
B 0.304 0.593 0.907
B 0.281 0.744 0.436
B 0.588 0.758 0.718
B 0.738 0.745 0.346
B 0.889 0.413 0.506
B 0.346 0.280 0.072
B 0.956 0.828 0.077
Sb 0.340 0.376 0.405
Sb 0.985 0.167 0.728
F 0.015 0.982 0.745
F 0.427 0.716 0.751
F 0.114 0.666 0.347
F 0.431 0.251 0.188
F 0.219 0.832 0.539
F 0.894 0.374 0.616
F 0.800 0.791 0.474
F 0.000 0.328 0.428
F 0.419 0.657 0.490
F 0.677 0.398 0.429
F 0.714 0.109 0.618
F 0.740 0.678 0.710
F 0.319 0.466 0.845
F 0.509 0.024 0.935
F 0.746 0.161 0.893
F 0.047 0.943 0.160
F 0.518 0.264 0.002
F 0.446 0.660 0.009
F 0.408 0.146 0.784
F 0.141 0.656 0.863
F 0.660 0.617 0.293
F 0.967 0.549 0.533
F 0.756 0.829 0.276
F 0.408 0.425 0.587
F 0.385 0.828 0.384
F 0.366 0.188 0.410
F 0.084 0.117 0.576
F 0.604 0.881 0.700
F 0.813 0.833 0.973
F 0.302 0.414 0.086
F 0.008 0.708 0.093
F 0.189 0.185 0.995
Na has 6 or 7 F at 2.18–2.58 Å; B has 3 or 4 F at 1.30–1.54 Å; Sb has 3 F at 1.88–2.21 Å.
Volume 15.77 Å³/atom. Energy +31.4 meV/atom.

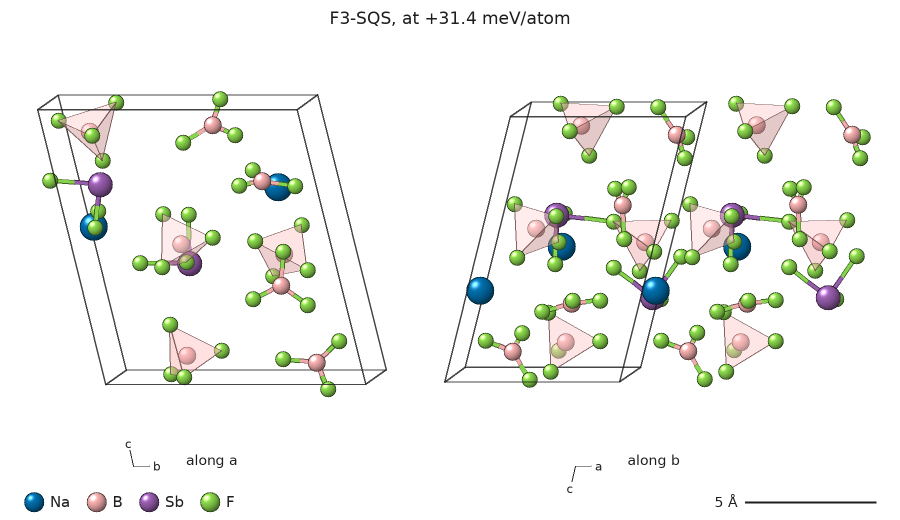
F3-SQS, at +31.4 meV/atom, seen along a (left) and along b (right), with its conventional cell outlined. Polyhedra are drawn round B where four to nine neighbours enclose it, and the bonds of Na are left out.

## Competing phases

77 phases of these elements were relaxed in the same potential. They are known or predicted structures, some with an element swapped. The lowest mixture of them with the composition NaB4SbF16, by shares of the atoms, with formation energies in eV per atom:
0.5455 of BF3 (P21/c), -2.9985
0.1818 of SbF3 (Ama2), -2.3927
0.2727 of NaBF4 (Cmcm), -3.1856
The mixture's formation energy is -2.9394 and that of the lowest state of NaB4SbF16 is -2.9417 eV per atom, so the crystal lies 2.3 meV/atom below the mixture at 0 K, without zero-point energy. At 0 K in this potential, NaB4SbF16 is stable against decomposition into BF3, SbF3 and NaBF4. A competing phase that the list lacks would raise that height.

Other phases, with the space group that each started in, its formation energy in eV per atom and its height in meV per atom above that mixture's plane, which isn't unique, as the mixture has fewer phases than elements:
Sb (R-3m) 0.000, 0
SbF3 (Pnma) -2.383, +10
NaBF4 (Pnma) -3.175, +10
SbF3 (Pna21) -2.380, +13
NaBF4 (P3121) -3.168, +17
Sb (Pm-3m) 0.044, +44
Sb (Pmma) 0.044, +44
NaSb4F13 (I-4) -2.470, +53
NaSb3F10 (P63) -2.506, +54
Sb2F7 (P21/m) -2.396, +85
Na3Sb5F18 (P21/c) -2.560, +102
NaSb2F7 (C2/c) -2.510, +116
Sb4F15 (Pca21) -2.388, +131
NaSbF4 (P21/c) -2.625, +156
Sb11F43 (P21/c) -2.383, +157
SbF4 (P21/c) -2.380, +172
Sb7F29 (P21/c) -2.367, +203
NaSbF4 (P213) -2.566, +215
NaSbF6 (R-3) -2.662, +222
NaSbF6 (Pa-3) -2.653, +230
NaSbF6 (Fm-3m) -2.653, +230
NaSbF6 (P42/mcm) -2.645, +239
Na2SbF5 (P212121) -2.721, +255
Na2SbF5 (Cmcm) -2.667, +309
SbF5 (I4/m) -2.298, +361
SbF5 (C2/c) -2.294, +365
SbF5 (P-1) -2.294, +365
SbF5 (P21/c) -2.286, +372
NaF (Fm-3m) -2.959, +600
NaSb5 (Pnma) -0.046, +609
BF4 (P-1) -2.388, +649
Na6SbF12 (R-3) -2.590, +666
SbF6 (P212121) -1.904, +831
Sb2F13 (P-1) -1.749, +1016
NaSb2 (C2/m) -0.254, +1056
Na4F3 (R-3m) -2.477, +1136
NaSb (P21/c) -0.403, +1562
NaSb (P212121) -0.388, +1577
NaSb (P4/mmm) -0.374, +1591
NaF2 (C2/m) -1.730, +1707
Na5Sb4 (C2/m) -0.414, +1768
Na3Sb2 (Immm) -0.419, +1938
NaF3 (P212121) -1.326, +2049
NaF3 (P212121) -1.318, +2057
B6Sb (R-3m) -0.004, +2073
Na2Sb (P-62c) -0.488, +2132
Na2Sb (P63/mmc) -0.469, +2150
Na2Sb (P-62m) -0.467, +2153
Na27Sb10 (C2/m) -0.490, +2378
Na3Sb (P63cm) -0.538, +2409
Na3Sb (P63/mmc) -0.537, +2410
B (R-3m) 0.000, +2423
Na3Sb (Fm-3m) -0.512, +2435
B (Pnnm) 0.027, +2450
NaB15 (Imma) -0.062, +2456
NaB15 (I212121) -0.055, +2462
B (R-3m) 0.051, +2474
Na2B29 (Imm2) 0.003, +2523
Na7B18F (Amm2) -0.319, +2539
B (P42/nnm) 0.135, +2559
Na3B20 (Cmmm) -0.044, +2576
NaB6 (Pm-3m) 0.001, +2640
NaB3 (P4/mbm) -0.067, +2733
F2 (C2/c) 0.000, +3190
F2 (Cmce) 0.001, +3191
F2 (C2/m) 0.002, +3192
Na (Im-3m) 0.000, +3929
Na (I-43d) 0.000, +3929
Na (P63/mmc) 0.000, +3929

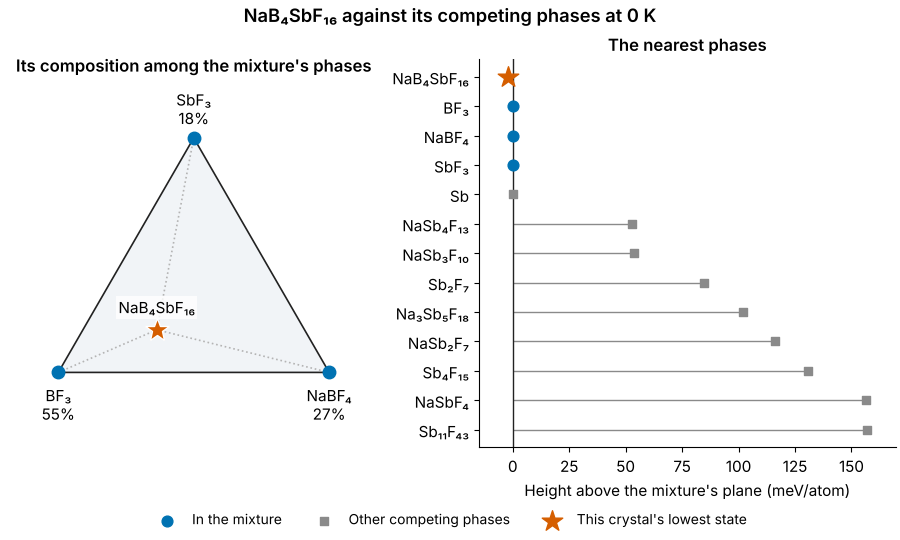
At 0 K the lowest state of NaB4SbF16 lies 2.3 meV/atom below the lowest mixture of the competing phases that were tried, which by shares of the atoms is 55% BF3, 27% NaBF4 and 18% SbF3. On the right, the lowest form of each nearby phase is set against a plane through the mixture's energies. With fewer phases than elements that plane isn't unique, so the other phases' heights depend on its choice.

## The polymorphs against temperature

A polymorph is one ordered structure, or one framework with all its orderings, and states of nearly the same structure count as one. Its free energy is its static energy, with the free energy of its own orderings if it has any, plus harmonic vibrations, which for a framework are interpolated between those of up to three orderings. The symmetry copies of a framework's lowest ordering don't count as entropy in it, though some may remain where its symmetry wasn't found. Polymorphs don't mix: at each temperature the crystal takes the one of lowest free energy. The harmonic estimate flatters floppy frameworks, above all when hot, and knows nothing of melting. Orderings are worked out for only a few frameworks at most, so any other polymorph has no entropy of mixing, and its free energy is an upper bound.

The polymorphs in order of free energy at 300 K, with the space group (at a tolerance of its own, so it can differ from the other tables') and the volume in Å³/atom of the lowest state, and the energy in meV per atom above the products: static, and then the free energy at 100, 300, 600 and 900 K:
S182, P1, 13.40: +5.8; +7.0, +39.2, +102.5, +184.6 (soft modes, so its free energy is rough)
S1, Cc, 12.26: -2.3; +1.1, +39.2, +112.1, +203.8
S59, P21, 12.74: +3.8; +5.2, +39.3, +105.6, +190.7 (soft modes, so its free energy is rough)
S173, P21, 12.87: +5.5; +6.9, +39.5, +103.4, +186.1 (its lowest state is S162; soft modes, so its free energy is rough)
S2, P1, 12.24: -1.3; +2.1, +40.0, +112.6, +204.0 (orderings of one framework, which takes in F3)
F2, P1, 12.86: +2.3; +4.8, +40.2, +108.6, +195.8 (orderings of one framework)
S17, P1, 12.73: +2.8; +5.1, +40.2, +108.1, +194.9
S135, P21, 13.30: +5.1; +6.9, +40.4, +105.5, +189.5 (soft modes, so its free energy is rough)
S107, P1, 13.08: +4.5; +6.6, +40.4, +106.1, +190.8 (soft modes, so its free energy is rough)
S178, P1, 13.24: +5.8; +7.5, +40.5, +105.1, +188.6 (soft modes, so its free energy is rough)
S470, P1, 13.48: +9.2; +9.7, +41.0, +102.8, +183.4 (soft modes, so its free energy is rough)
S81, P-1, 12.48: +2.6; +5.3, +41.1, +108.9, +195.4 (its lowest state is S13)
F1, P1, 12.55: -0.4; +3.3, +41.4, +114.4, +206.2 (orderings of one framework)
S435, P1, 13.39: +8.9; +9.7, +41.6, +104.4, +186.0 (soft modes, so its free energy is rough)
S70, P1, 12.90: +4.1; +6.4, +41.7, +109.8, +196.8
S18, P1, 12.34: +2.8; +5.5, +42.1, +112.7, +202.0
S460, P1, 13.63: +9.0; +10.2, +42.3, +105.5, +187.4 (its lowest state is S454; soft modes, so its free energy is rough)
S870, P1, 13.71: +12.5; +12.8, +42.6, +101.8, +179.8 (its lowest state is S864; soft modes, so its free energy is rough)
S23, P1, 12.06: +3.0; +6.0, +42.9, +113.9, +203.8
S15, P1, 12.66: +2.7; +5.9, +43.5, +115.5, +206.3
S1099, P1, 13.94: +14.2; +14.4, +43.9, +102.5, +180.0 (soft modes, so its free energy is rough)
S824, P1, 13.71: +12.2; +12.9, +44.0, +105.7, +186.3 (soft modes, so its free energy is rough)
S1304, P1, 13.78: +15.4; +15.5, +44.8, +103.1, +180.4 (soft modes, so its free energy is rough)
S420, P1, 14.25: +8.7; +10.8, +44.8, +110.7, +195.5 (soft modes, so its free energy is rough)
S1139, P1, 13.98: +14.5; +15.1, +45.5, +105.5, +184.4 (soft modes, so its free energy is rough)
S1227, P1, 14.10: +14.9; +15.4, +45.5, +105.1, +183.6 (soft modes, so its free energy is rough)
S1312, P1, 13.96: +15.4; +15.8, +45.8, +105.1, +183.4 (soft modes, so its free energy is rough)
S1492, P1, 13.94: +16.5; +16.7, +46.2, +105.0, +182.6 (soft modes, so its free energy is rough)
S599, P1, 12.64: +10.3; +12.5, +47.5, +114.8, +200.9 (soft modes, so its free energy is rough)
S598, C2, 12.98: +10.3; +13.4, +49.6, +119.8, +208.8

Would NaB4SbF16 split into other compounds? At each temperature in K, its lowest polymorph, that polymorph's free energy in meV per atom above the products', so that it splits where this is positive, and the reaction:
0 (static): S1, -2.3; NaB4SbF16 → 3 BF3 + SbF3 + NaBF4
100: S1, +1.1; NaB4SbF16 → SbF3 + 3 BF3 + NaBF4
200: S1, +14.4; NaB4SbF16 → SbF3 + NaBF4 + 3 BF3 (gas)
300: S182, +39.2; NaB4SbF16 → SbF3 + NaBF4 + 3 BF3 (gas)
450: S182, +70.5; NaB4SbF16 → SbF3 + NaBF4 + 3 BF3 (gas)
600: S870, +101.8; NaB4SbF16 → NaBF4 + SbF3 (gas) + 3 BF3 (gas)
750: S870, +140.4; NaB4SbF16 → NaBF4 + SbF3 (gas) + 3 BF3 (gas)
900: S870, +179.8; NaB4SbF16 → NaF + SbF3 (gas) + 4 BF3 (gas)

In this potential, at 100 K NaB4SbF16 is within 5 meV/atom of BF3, NaBF4 and SbF3, which is taken as too close to call; at 200, 300 and 450 K it is unstable, and would split into NaBF4, SbF3 and BF3 gas; at 600 and 750 K it is unstable, and would split into NaBF4, BF3 gas and SbF3 gas; at 900 K it is unstable, and would split into NaF, BF3 gas and SbF3 gas. The products are the lowest mixture of the competing phases at each temperature, as ordered harmonic solids or ideal gases at 1 bar. There are no liquids, so a temperature at which a gas appears is rough. They form no solid solutions, which flatters a hot crystal. Nothing here says how fast it would split. BF3 and SbF3 had over 1% of imaginary modes in a small supercell, which were counted as real, so the products' free energy is rough.

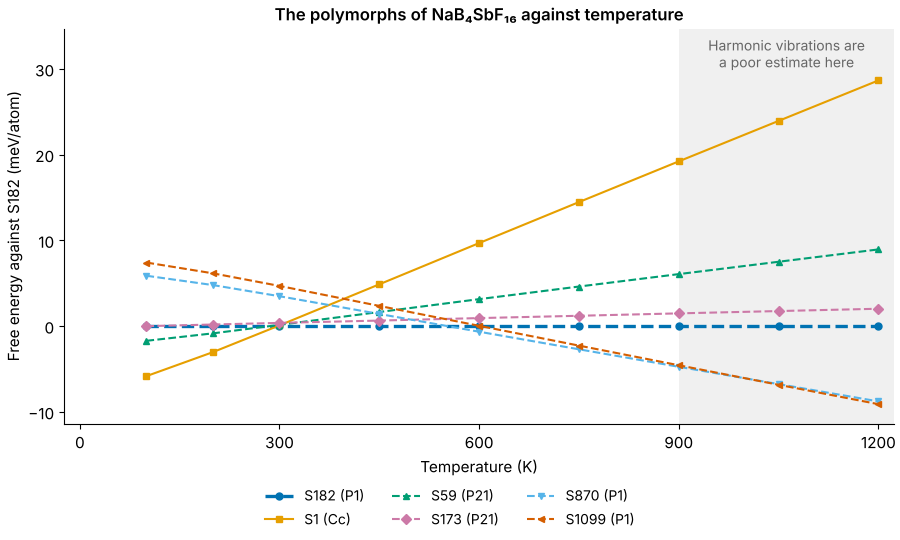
The free energies of the 6 polymorphs that come nearest to the lowest at some temperature up to 900 K, each with harmonic vibrations and any orderings of its own. The lowest is S1 from 100 to 200 K, S182 from 300 to 450 K and S870 from 600 to 900 K. The next is S1 at 300 K, 0.1 meV/atom higher, and S1099 at 900 K, 0.2 meV/atom higher. Dashed lines are rough: S182, S59, S173, S870 and S1099 owe much to soft modes, where the harmonic estimate is poor.

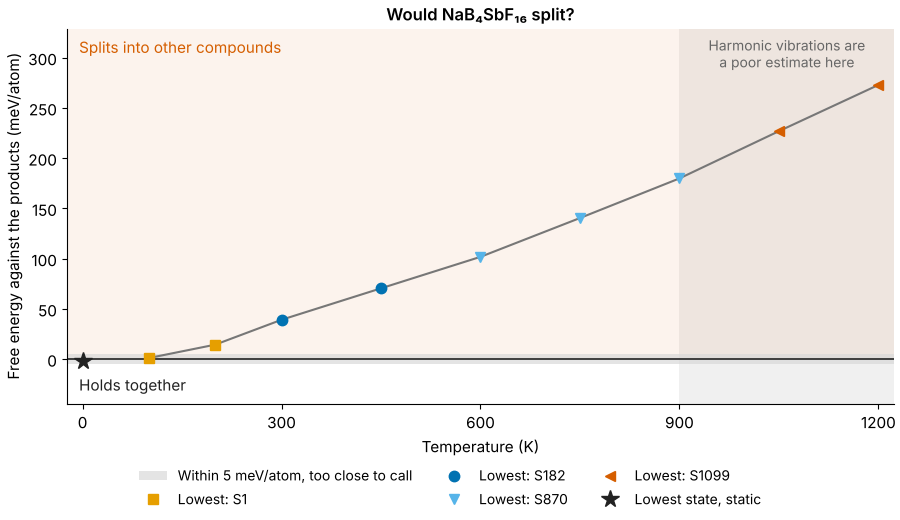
The free energy of the lowest polymorph against the lowest products at each temperature, in the learned potential with harmonic vibrations on both sides. It lies at +39.2 meV/atom at 300 K and +179.8 at 900 K. S182 and S870 owe much to soft modes, where the harmonic estimate is poor. The products are NaBF4, SbF3 and BF3 gas at 300 K, and NaF, BF3 gas and SbF3 gas at 900 K. They form no solid solutions, and nothing is allowed to melt.
